# Thermal conductivity of the lattice: Ca3Sc2P4O16, polymorph F1

The DFT runs are in VASP (r²SCAN+rVV10).

The nominal charges in Ca3Sc2P4O16 are Ca +2, Sc +3, P +5 and O -2.

The phonons here are calculated in the learned interatomic potential that was used for the structure search.

Phonons carry heat in two ways. Each mode travels as a particle until it is scattered, which gives κ = Σ c·v·v·τ/V from its heat capacity c, group velocity v and lifetime τ. Where branches lie closer together than their widths, heat also passes between them like a wave. That second part, the coherence, comes from the terms of the Green–Kubo formula that join two different branches at one wave vector, each weighted by a Lorentzian of their difference in frequency with the sum of their widths. It is negligible in simple crystals, but its share grows with temperature, and it can dominate in large or soft cells. Both need the modes' widths, and so the cubic part of the energy.

Polymorph F1's values are those of ordering F1-1 (P1, 50 atoms) alone. It stands for 100% of the weight at 300 K, which is its own and that of any other orderings that weren't calculated and are assigned to it. It is periodic, so disorder among the sites isn't included.

## Polymorph F1

The structure (50 atoms in the primitive cell) is at rest in the potential, and its harmonic constants come from a supercell of 3150 atoms.

### How anharmonic it is

Six supercells were drawn at each temperature from the harmonic phonons' own distribution of displacements, with zero-point motion and without modes under 0.3 THz. The measure is the rms of the force that the harmonic constants miss, over the rms of the whole force. The test's supercell is smaller than the phonons', and has harmonic constants of its own. Perturbation theory is taken here to be rough where that passes 0.4.

| T (K) | All atoms | O | P | Ca | Sc |
| --- | --- | --- | --- | --- | --- |
| 100 | 0.178 | 0.177 | 0.180 | 0.181 | 0.173 |
| 300 | 0.208 | 0.216 | 0.191 | 0.268 | 0.234 |
| 600 | 0.290 | 0.313 | 0.238 | 0.367 | 0.324 |

### Third-order force constants

Each atom of the primitive cell was moved by ±0.03 Å along each axis, together with each atom within 5.18 Å of it, in a supercell of 200 atoms. That took 85,536 supercells. From the force F on a third atom, Φ = −[F(+,+) − F(+,−) − F(−,+) + F(−,−)]/(4h²), where h is the step. The constants were kept for the 54,344 ordered sets of three atoms, the first in the primitive cell, that all lie within that range of one another. They should not depend on the order of the three, and averaging over the orders changed them by 0.27%. They should also sum to zero over any one atom, since moving the whole crystal costs nothing. The cut-off breaks that rule slightly, and restoring it changed them by 0.53%.

### Widths

A mode decays into two others, or merges with one, at a rate given by the golden rule, and its width is that rate over 2π. The sum runs over a mesh of 96 wave vectors, of which 50 are distinct, with tetrahedra for the conservation of energy. Natural isotopes add a width that doesn't depend on temperature. Widths here are full widths in THz, and a lifetime is τ = 1/(2π × width). These are the optical modes at Γ. The rule fails for a mode that is wider than its frequency, and overstates the isotopes' width in a flat branch. No separate long-range electric term is added to the phonons, so the splitting of longitudinal from transverse optical modes is missing at Γ and rough near it.

| Mode | THz | Width at 100 K | 300 K | 600 K | From isotopes | Lifetime at 300 K (ps) |
| --- | --- | --- | --- | --- | --- | --- |
| 4 | 1.76 | 0.0846 | 0.3325 | 0.6871 | 0.0000 | 0.479 |
| 5 | 2.27 | 0.0176 | 0.0767 | 0.1606 | 0.0001 | 2.07 |
| 6 | 2.47 | 0.0133 | 0.0574 | 0.1201 | 0.0001 | 2.77 |
| 7 | 2.62 | 0.0245 | 0.1037 | 0.2165 | 0.0000 | 1.53 |
| 8 | 2.85 | 0.0205 | 0.0918 | 0.1929 | 0.0000 | 1.73 |
| 9 | 2.96 | 0.0253 | 0.1101 | 0.2303 | 0.0001 | 1.44 |
| 10 | 3.20 | 0.0339 | 0.1455 | 0.3044 | 0.0001 | 1.09 |
| 11 | 3.29 | 0.0138 | 0.0635 | 0.1342 | 0.0001 | 2.50 |
| 12 | 3.38 | 0.0209 | 0.0938 | 0.1974 | 0.0002 | 1.69 |
| 13 | 3.51 | 0.0199 | 0.0896 | 0.1888 | 0.0002 | 1.77 |
| 14 | 3.71 | 0.0448 | 0.1609 | 0.3309 | 0.0003 | 0.988 |
| 15 | 3.76 | 0.0324 | 0.1236 | 0.2557 | 0.0002 | 1.29 |
| 16 | 3.91 | 0.0230 | 0.0991 | 0.2084 | 0.0008 | 1.59 |
| 17 | 4.02 | 0.0559 | 0.2009 | 0.4135 | 0.0006 | 0.790 |
| 18 | 4.17 | 0.0290 | 0.1186 | 0.2478 | 0.0005 | 1.34 |
| 19 | 4.28 | 0.0329 | 0.1292 | 0.2695 | 0.0003 | 1.23 |
| 20 | 4.41 | 0.0558 | 0.1882 | 0.3848 | 0.0004 | 0.844 |
| 21 | 4.50 | 0.0333 | 0.1355 | 0.2829 | 0.0004 | 1.17 |
| 22 | 4.76 | 0.0529 | 0.1861 | 0.3834 | 0.0009 | 0.851 |
| 23 | 4.88 | 0.0328 | 0.1264 | 0.2641 | 0.0002 | 1.26 |
| 24 | 4.93 | 0.0419 | 0.1487 | 0.3073 | 0.0009 | 1.06 |
| 25 | 5.06 | 0.0242 | 0.0921 | 0.1939 | 0.0007 | 1.71 |
| 26 | 5.09 | 0.0309 | 0.1238 | 0.2609 | 0.0004 | 1.28 |
| 27 | 5.16 | 0.0397 | 0.1535 | 0.3207 | 0.0007 | 1.03 |
| 28 | 5.29 | 0.0261 | 0.1042 | 0.2189 | 0.0007 | 1.52 |
| 29 | 5.37 | 0.0529 | 0.1913 | 0.3953 | 0.0010 | 0.828 |
| 30 | 5.48 | 0.0257 | 0.1043 | 0.2202 | 0.0007 | 1.51 |
| 31 | 5.58 | 0.0856 | 0.2804 | 0.5722 | 0.0013 | 0.565 |
| 32 | 5.63 | 0.0251 | 0.0963 | 0.2018 | 0.0008 | 1.64 |
| 33 | 5.75 | 0.0459 | 0.1667 | 0.3488 | 0.0005 | 0.952 |
| 34 | 5.84 | 0.0470 | 0.1647 | 0.3401 | 0.0008 | 0.962 |
| 35 | 6.00 | 0.0485 | 0.1641 | 0.3382 | 0.0006 | 0.966 |
| 36 | 6.08 | 0.0456 | 0.1709 | 0.3580 | 0.0010 | 0.926 |
| 37 | 6.17 | 0.0421 | 0.1447 | 0.2989 | 0.0008 | 1.09 |
| 38 | 6.26 | 0.0319 | 0.1245 | 0.2624 | 0.0006 | 1.27 |
| 39 | 6.34 | 0.0575 | 0.1855 | 0.3798 | 0.0007 | 0.855 |
| 40 | 6.42 | 0.0554 | 0.1928 | 0.3996 | 0.0014 | 0.820 |
| 41 | 6.61 | 0.0575 | 0.1937 | 0.4001 | 0.0006 | 0.819 |
| 42 | 6.66 | 0.0540 | 0.1889 | 0.3951 | 0.0006 | 0.840 |
| 43 | 6.71 | 0.0417 | 0.1520 | 0.3200 | 0.0010 | 1.04 |
| 44 | 6.86 | 0.0621 | 0.2047 | 0.4217 | 0.0015 | 0.772 |
| 45 | 6.92 | 0.0501 | 0.1646 | 0.3394 | 0.0007 | 0.963 |
| 46 | 7.06 | 0.0413 | 0.1437 | 0.2999 | 0.0016 | 1.10 |
| 47 | 7.10 | 0.0565 | 0.1876 | 0.3877 | 0.0005 | 0.846 |
| 48 | 7.25 | 0.0572 | 0.1775 | 0.3632 | 0.0013 | 0.890 |
| 49 | 7.36 | 0.0724 | 0.2414 | 0.4998 | 0.0019 | 0.654 |
| 50 | 7.49 | 0.0599 | 0.1929 | 0.3968 | 0.0016 | 0.819 |
| 51 | 7.58 | 0.0544 | 0.1860 | 0.3889 | 0.0018 | 0.847 |
| 52 | 7.75 | 0.0490 | 0.1572 | 0.3240 | 0.0012 | 1.00 |
| 53 | 7.80 | 0.0486 | 0.1521 | 0.3127 | 0.0030 | 1.03 |
| 54 | 7.85 | 0.0560 | 0.1823 | 0.3771 | 0.0007 | 0.870 |
| 55 | 7.95 | 0.0846 | 0.2697 | 0.5553 | 0.0019 | 0.586 |
| 56 | 8.06 | 0.0531 | 0.1810 | 0.3800 | 0.0007 | 0.876 |
| 57 | 8.12 | 0.0638 | 0.2167 | 0.4524 | 0.0027 | 0.725 |
| 58 | 8.22 | 0.0609 | 0.2009 | 0.4197 | 0.0016 | 0.786 |
| 59 | 8.34 | 0.0602 | 0.1930 | 0.4008 | 0.0023 | 0.815 |
| 60 | 8.46 | 0.0725 | 0.2295 | 0.4746 | 0.0035 | 0.683 |
| 61 | 8.64 | 0.0647 | 0.2177 | 0.4571 | 0.0009 | 0.728 |
| 62 | 8.69 | 0.0717 | 0.2195 | 0.4530 | 0.0015 | 0.720 |
| 63 | 8.85 | 0.0783 | 0.2545 | 0.5310 | 0.0018 | 0.621 |
| 64 | 8.95 | 0.0604 | 0.2100 | 0.4448 | 0.0031 | 0.747 |
| 65 | 9.02 | 0.0693 | 0.2316 | 0.4883 | 0.0020 | 0.681 |
| 66 | 9.29 | 0.0967 | 0.2836 | 0.5870 | 0.0020 | 0.557 |
| 67 | 9.47 | 0.0713 | 0.2258 | 0.4734 | 0.0026 | 0.697 |
| 68 | 9.61 | 0.0633 | 0.2127 | 0.4517 | 0.0005 | 0.747 |
| 69 | 9.85 | 0.0714 | 0.2224 | 0.4660 | 0.0042 | 0.702 |
| 70 | 10.03 | 0.0816 | 0.2437 | 0.5061 | 0.0005 | 0.652 |
| 71 | 10.21 | 0.1071 | 0.2952 | 0.6010 | 0.0032 | 0.533 |
| 72 | 10.37 | 0.0822 | 0.2438 | 0.5097 | 0.0006 | 0.651 |
| 73 | 10.39 | 0.0948 | 0.2769 | 0.5785 | 0.0007 | 0.573 |
| 74 | 10.62 | 0.0829 | 0.2283 | 0.4667 | 0.0003 | 0.696 |
| 75 | 11.20 | 0.0993 | 0.2691 | 0.5492 | 0.0003 | 0.591 |
| 76 | 11.68 | 0.0931 | 0.2377 | 0.4877 | 0.0001 | 0.669 |
| 77 | 11.83 | 0.0917 | 0.2329 | 0.4692 | 0.0002 | 0.683 |
| 78 | 11.95 | 0.1067 | 0.2523 | 0.5001 | 0.0004 | 0.630 |
| 79 | 12.17 | 0.1140 | 0.2717 | 0.5400 | 0.0003 | 0.585 |
| 80 | 12.29 | 0.1019 | 0.2414 | 0.4776 | 0.0056 | 0.644 |
| 81 | 12.60 | 0.1154 | 0.2825 | 0.5675 | 0.0013 | 0.561 |
| 82 | 12.74 | 0.1344 | 0.3330 | 0.6635 | 0.0015 | 0.476 |
| 83 | 13.02 | 0.0836 | 0.2034 | 0.4074 | 0.0034 | 0.770 |
| 84 | 13.41 | 0.1220 | 0.2743 | 0.5367 | 0.0007 | 0.579 |
| 85 | 13.47 | 0.1093 | 0.2514 | 0.4958 | 0.0002 | 0.633 |
| 86 | 13.59 | 0.1210 | 0.2642 | 0.5139 | 0.0032 | 0.595 |
| 87 | 13.99 | 0.1232 | 0.2604 | 0.5037 | 0.0025 | 0.605 |
| 88 | 14.08 | 0.0851 | 0.1796 | 0.3467 | 0.0112 | 0.834 |
| 89 | 14.20 | 0.1613 | 0.3210 | 0.6103 | 0.0084 | 0.483 |
| 90 | 14.33 | 0.1318 | 0.2752 | 0.5308 | 0.0034 | 0.571 |
| 91 | 14.39 | 0.1181 | 0.2446 | 0.4721 | 0.0022 | 0.645 |
| 92 | 14.55 | 0.1560 | 0.3301 | 0.6458 | 0.0013 | 0.480 |
| 93 | 14.62 | 0.1635 | 0.3252 | 0.6198 | 0.0005 | 0.489 |
| 94 | 14.98 | 0.1996 | 0.3878 | 0.7379 | 0.0048 | 0.405 |
| 95 | 16.27 | 0.0632 | 0.1316 | 0.2531 | 0.0000 | 1.21 |
| 96 | 16.56 | 0.1078 | 0.2367 | 0.4587 | 0.0021 | 0.667 |
| 97 | 16.79 | 0.0592 | 0.1108 | 0.2089 | 0.0074 | 1.35 |
| 98 | 16.82 | 0.0759 | 0.1426 | 0.2675 | 0.0000 | 1.12 |
| 99 | 16.89 | 0.0783 | 0.1482 | 0.2784 | 0.0013 | 1.07 |
| 100 | 16.92 | 0.0693 | 0.1259 | 0.2352 | 0.0022 | 1.24 |
| 101 | 17.09 | 0.0843 | 0.1591 | 0.2997 | 0.0073 | 0.956 |
| 102 | 17.16 | 0.0797 | 0.1437 | 0.2704 | 0.0025 | 1.09 |
| 103 | 17.41 | 0.1037 | 0.1818 | 0.3358 | 0.0047 | 0.853 |
| 104 | 17.66 | 0.1479 | 0.2518 | 0.4641 | 0.0000 | 0.632 |
| 105 | 17.68 | 0.0867 | 0.1502 | 0.2770 | 0.0101 | 0.993 |
| 106 | 17.95 | 0.1438 | 0.2408 | 0.4401 | 0.0000 | 0.661 |
| 107 | 18.00 | 0.1021 | 0.1739 | 0.3201 | 0.0041 | 0.894 |
| 108 | 18.10 | 0.1014 | 0.1729 | 0.3181 | 0.0010 | 0.915 |
| 109 | 18.51 | 0.1566 | 0.2822 | 0.5267 | 0.0051 | 0.554 |
| 110 | 18.62 | 0.1183 | 0.1966 | 0.3599 | 0.0001 | 0.809 |
| 111 | 18.76 | 0.1119 | 0.1935 | 0.3554 | 0.0049 | 0.802 |
| 112 | 18.89 | 0.1420 | 0.2413 | 0.4422 | 0.0039 | 0.649 |
| 113 | 19.15 | 0.1146 | 0.1960 | 0.3633 | 0.0008 | 0.809 |
| 114 | 19.23 | 0.1564 | 0.2810 | 0.5380 | 0.0024 | 0.562 |
| 115 | 19.31 | 0.1394 | 0.2280 | 0.4134 | 0.0361 | 0.603 |
| 116 | 19.79 | 0.1437 | 0.2546 | 0.4866 | 0.0004 | 0.624 |
| 117 | 20.06 | 0.1384 | 0.2530 | 0.4962 | 0.0066 | 0.613 |
| 118 | 20.26 | 0.1493 | 0.2716 | 0.5303 | 0.0072 | 0.571 |
| 119 | 27.81 | 0.0175 | 0.0556 | 0.1200 | 0.0000 | 2.86 |
| 120 | 28.62 | 0.1977 | 0.2792 | 0.4706 | 0.0034 | 0.563 |
| 121 | 29.42 | 0.0478 | 0.0778 | 0.1396 | 0.0000 | 2.04 |
| 122 | 29.60 | 0.0287 | 0.0515 | 0.0960 | 0.0969 | 1.07 |
| 123 | 30.06 | 0.0341 | 0.0805 | 0.1625 | 0.1226 | 0.783 |
| 124 | 30.16 | 0.0311 | 0.0650 | 0.1265 | 0.0530 | 1.35 |
| 125 | 30.20 | 0.0473 | 0.0812 | 0.1486 | 0.0028 | 1.89 |
| 126 | 30.33 | 0.0620 | 0.0983 | 0.1739 | 0.1185 | 0.734 |
| 127 | 30.36 | 0.0240 | 0.0579 | 0.1167 | 0.0000 | 2.75 |
| 128 | 30.46 | 0.0411 | 0.0726 | 0.1341 | 0.0143 | 1.83 |
| 129 | 30.61 | 0.0456 | 0.0936 | 0.1801 | 0.0099 | 1.54 |
| 130 | 30.82 | 0.0391 | 0.0798 | 0.1535 | 0.0274 | 1.49 |
| 131 | 30.83 | 0.0478 | 0.0872 | 0.1601 | 0.0939 | 0.879 |
| 132 | 31.04 | 0.0466 | 0.0836 | 0.1548 | 0.0317 | 1.38 |
| 133 | 31.20 | 0.0346 | 0.0697 | 0.1326 | 0.0084 | 2.04 |
| 134 | 31.28 | 0.0454 | 0.0829 | 0.1542 | 0.0315 | 1.39 |
| 135 | 31.36 | 0.0847 | 0.1396 | 0.2490 | 0.0052 | 1.10 |
| 136 | 31.43 | 0.0782 | 0.1202 | 0.2084 | 0.0077 | 1.24 |
| 137 | 31.67 | 0.0750 | 0.1185 | 0.2071 | 0.0008 | 1.33 |
| 138 | 31.99 | 0.0625 | 0.1109 | 0.2019 | 0.0116 | 1.30 |
| 139 | 32.13 | 0.0356 | 0.0670 | 0.1235 | 0.0000 | 2.38 |
| 140 | 32.36 | 0.0359 | 0.0845 | 0.1642 | 0.0093 | 1.70 |
| 141 | 32.45 | 0.0253 | 0.0529 | 0.0996 | 0.0112 | 2.48 |
| 142 | 32.63 | 0.0567 | 0.1208 | 0.2280 | 0.0053 | 1.26 |
| 143 | 32.92 | 0.0469 | 0.0835 | 0.1497 | 0.0047 | 1.80 |
| 144 | 33.39 | 0.0590 | 0.0959 | 0.1653 | 0.0081 | 1.53 |
| 145 | 33.62 | 0.0652 | 0.1038 | 0.1774 | 0.0094 | 1.41 |
| 146 | 34.38 | 0.0703 | 0.1185 | 0.2052 | 0.0005 | 1.34 |
| 147 | 34.53 | 0.1019 | 0.1780 | 0.3112 | 0.0092 | 0.850 |
| 148 | 35.03 | 0.1173 | 0.2058 | 0.3601 | 0.0097 | 0.739 |
| 149 | 35.33 | 0.1189 | 0.2100 | 0.3677 | 0.0034 | 0.746 |
| 150 | 35.85 | 0.1565 | 0.2674 | 0.4633 | 0.0022 | 0.590 |

Over the whole mesh at 300 K, with the branches numbered by frequency and the means weighted by heat capacity:

| Branch | Mean THz | Heat capacity (kJ/(m³ K)) | Mean speed (km/s) | Mean width (THz) | Particle conductivity (mW/(m K)) |
| --- | --- | --- | --- | --- | --- |
| 1 | 1.76 | 21.4 | 1.603 | 0.1147 | 142.2 |
| 2 | 2.02 | 21.3 | 1.771 | 0.0809 | 208.2 |
| 3 | 2.29 | 21.3 | 1.557 | 0.1018 | 60.3 |
| 4 | 2.48 | 21.5 | 1.520 | 0.0996 | 52.7 |
| 5 | 2.67 | 21.4 | 1.268 | 0.1031 | 31.5 |
| 6 | 2.85 | 21.4 | 1.225 | 0.0980 | 37.2 |
| 7 | 3.02 | 21.3 | 0.888 | 0.0917 | 14.2 |
| 8 | 3.15 | 21.3 | 0.883 | 0.0948 | 14.2 |
| 9 | 3.26 | 21.3 | 0.762 | 0.0990 | 8.4 |
| 10 | 3.39 | 21.2 | 0.734 | 0.1014 | 8.1 |
| 11 | 3.50 | 21.2 | 0.699 | 0.0961 | 6.7 |
| 12 | 3.62 | 21.2 | 0.778 | 0.1036 | 8.2 |
| 13 | 3.73 | 21.1 | 0.715 | 0.0978 | 7.7 |
| 14 | 3.85 | 21.1 | 0.730 | 0.1007 | 7.3 |
| 15 | 3.96 | 21.0 | 0.686 | 0.1130 | 6.1 |
| 16 | 4.05 | 21.0 | 0.612 | 0.1152 | 4.8 |
| 17 | 4.16 | 21.0 | 0.613 | 0.1154 | 5.1 |
| 18 | 4.27 | 20.9 | 0.653 | 0.1131 | 5.1 |
| 19 | 4.40 | 20.9 | 0.613 | 0.1212 | 4.5 |
| 20 | 4.53 | 20.8 | 0.632 | 0.1255 | 4.8 |
| 21 | 4.66 | 20.8 | 0.635 | 0.1238 | 4.5 |
| 22 | 4.76 | 20.7 | 0.642 | 0.1254 | 4.4 |
| 23 | 4.87 | 20.7 | 0.612 | 0.1353 | 3.8 |
| 24 | 4.98 | 20.6 | 0.560 | 0.1386 | 3.6 |
| 25 | 5.10 | 20.6 | 0.626 | 0.1477 | 3.6 |
| 26 | 5.19 | 20.5 | 0.506 | 0.1421 | 2.5 |
| 27 | 5.28 | 20.5 | 0.484 | 0.1562 | 2.0 |
| 28 | 5.37 | 20.5 | 0.471 | 0.1580 | 2.0 |
| 29 | 5.47 | 20.4 | 0.528 | 0.1552 | 2.5 |
| 30 | 5.56 | 20.4 | 0.602 | 0.1463 | 3.2 |
| 31 | 5.65 | 20.3 | 0.538 | 0.1488 | 2.7 |
| 32 | 5.73 | 20.3 | 0.561 | 0.1425 | 3.1 |
| 33 | 5.82 | 20.2 | 0.535 | 0.1503 | 2.5 |
| 34 | 5.91 | 20.2 | 0.478 | 0.1540 | 2.0 |
| 35 | 6.01 | 20.2 | 0.463 | 0.1537 | 2.0 |
| 36 | 6.09 | 20.1 | 0.495 | 0.1632 | 2.0 |
| 37 | 6.19 | 20.1 | 0.498 | 0.1640 | 2.0 |
| 38 | 6.28 | 20.0 | 0.473 | 0.1603 | 1.9 |
| 39 | 6.38 | 20.0 | 0.486 | 0.1584 | 2.0 |
| 40 | 6.46 | 19.9 | 0.458 | 0.1563 | 1.7 |
| 41 | 6.55 | 19.9 | 0.416 | 0.1609 | 1.4 |
| 42 | 6.65 | 19.8 | 0.457 | 0.1691 | 1.6 |
| 43 | 6.75 | 19.8 | 0.426 | 0.1677 | 1.6 |
| 44 | 6.86 | 19.7 | 0.467 | 0.1702 | 1.7 |
| 45 | 6.96 | 19.6 | 0.443 | 0.1719 | 1.6 |
| 46 | 7.05 | 19.6 | 0.404 | 0.1697 | 1.4 |
| 47 | 7.15 | 19.5 | 0.479 | 0.1905 | 1.5 |
| 48 | 7.26 | 19.5 | 0.471 | 0.2062 | 1.4 |
| 49 | 7.36 | 19.4 | 0.451 | 0.2127 | 1.2 |
| 50 | 7.46 | 19.3 | 0.381 | 0.2102 | 0.9 |
| 51 | 7.56 | 19.3 | 0.420 | 0.2018 | 1.1 |
| 52 | 7.67 | 19.2 | 0.443 | 0.1954 | 1.3 |
| 53 | 7.79 | 19.1 | 0.476 | 0.1953 | 1.4 |
| 54 | 7.91 | 19.1 | 0.447 | 0.2002 | 1.2 |
| 55 | 8.01 | 19.0 | 0.413 | 0.2062 | 1.1 |
| 56 | 8.12 | 18.9 | 0.436 | 0.2167 | 1.1 |
| 57 | 8.24 | 18.9 | 0.463 | 0.2275 | 1.2 |
| 58 | 8.35 | 18.8 | 0.502 | 0.2337 | 1.4 |
| 59 | 8.47 | 18.7 | 0.446 | 0.2321 | 1.1 |
| 60 | 8.59 | 18.6 | 0.431 | 0.2360 | 1.0 |
| 61 | 8.73 | 18.5 | 0.458 | 0.2403 | 1.1 |
| 62 | 8.84 | 18.5 | 0.521 | 0.2445 | 1.3 |
| 63 | 8.96 | 18.4 | 0.451 | 0.2312 | 1.1 |
| 64 | 9.07 | 18.3 | 0.395 | 0.2245 | 0.9 |
| 65 | 9.19 | 18.2 | 0.385 | 0.2280 | 0.8 |
| 66 | 9.31 | 18.1 | 0.480 | 0.2320 | 1.2 |
| 67 | 9.46 | 18.0 | 0.520 | 0.2360 | 1.3 |
| 68 | 9.62 | 17.9 | 0.576 | 0.2320 | 1.7 |
| 69 | 9.77 | 17.8 | 0.521 | 0.2454 | 1.4 |
| 70 | 9.98 | 17.7 | 0.649 | 0.2373 | 2.1 |
| 71 | 10.15 | 17.5 | 0.575 | 0.2467 | 1.7 |
| 72 | 10.32 | 17.4 | 0.596 | 0.2534 | 1.6 |
| 73 | 10.53 | 17.3 | 0.726 | 0.2606 | 2.5 |
| 74 | 10.75 | 17.1 | 0.832 | 0.2719 | 3.2 |
| 75 | 11.00 | 16.9 | 0.947 | 0.2721 | 3.9 |
| 76 | 11.22 | 16.7 | 0.939 | 0.2778 | 3.6 |
| 77 | 11.61 | 16.4 | 0.806 | 0.2863 | 2.8 |
| 78 | 11.99 | 16.2 | 0.545 | 0.2483 | 1.5 |
| 79 | 12.26 | 15.9 | 0.247 | 0.2431 | 0.3 |
| 80 | 12.37 | 15.9 | 0.421 | 0.2513 | 0.9 |
| 81 | 12.54 | 15.7 | 0.402 | 0.2558 | 0.7 |
| 82 | 12.73 | 15.6 | 0.424 | 0.2798 | 0.8 |
| 83 | 12.94 | 15.4 | 0.334 | 0.2652 | 0.5 |
| 84 | 13.26 | 15.1 | 0.307 | 0.2518 | 0.5 |
| 85 | 13.34 | 15.1 | 0.360 | 0.2696 | 0.5 |
| 86 | 13.61 | 14.9 | 0.362 | 0.2548 | 0.6 |
| 87 | 13.82 | 14.7 | 0.441 | 0.2630 | 0.7 |
| 88 | 14.02 | 14.5 | 0.250 | 0.2466 | 0.2 |
| 89 | 14.13 | 14.4 | 0.245 | 0.2792 | 0.2 |
| 90 | 14.24 | 14.4 | 0.258 | 0.2845 | 0.2 |
| 91 | 14.34 | 14.3 | 0.339 | 0.2844 | 0.4 |
| 92 | 14.53 | 14.1 | 0.349 | 0.3457 | 0.3 |
| 93 | 14.72 | 14.0 | 0.276 | 0.3529 | 0.2 |
| 94 | 15.07 | 13.7 | 0.387 | 0.3994 | 0.3 |
| 95 | 16.40 | 12.6 | 0.218 | 0.1575 | 0.3 |
| 96 | 16.60 | 12.5 | 0.255 | 0.2184 | 0.2 |
| 97 | 16.78 | 12.3 | 0.135 | 0.1458 | 0.1 |
| 98 | 16.88 | 12.2 | 0.151 | 0.1505 | 0.1 |
| 99 | 16.95 | 12.2 | 0.217 | 0.1360 | 0.3 |
| 100 | 17.05 | 12.1 | 0.218 | 0.1468 | 0.3 |
| 101 | 17.13 | 12.0 | 0.221 | 0.1524 | 0.2 |
| 102 | 17.23 | 12.0 | 0.221 | 0.1550 | 0.2 |
| 103 | 17.40 | 11.8 | 0.255 | 0.1718 | 0.3 |
| 104 | 17.73 | 11.6 | 0.129 | 0.2159 | 0.1 |
| 105 | 17.82 | 11.5 | 0.272 | 0.2307 | 0.3 |
| 106 | 18.01 | 11.4 | 0.211 | 0.2399 | 0.1 |
| 107 | 18.16 | 11.2 | 0.345 | 0.2293 | 0.4 |
| 108 | 18.29 | 11.1 | 0.354 | 0.2201 | 0.4 |
| 109 | 18.52 | 11.0 | 0.254 | 0.2326 | 0.2 |
| 110 | 18.70 | 10.8 | 0.252 | 0.1927 | 0.2 |
| 111 | 18.86 | 10.7 | 0.250 | 0.2136 | 0.3 |
| 112 | 19.01 | 10.6 | 0.299 | 0.2198 | 0.3 |
| 113 | 19.19 | 10.5 | 0.215 | 0.2171 | 0.2 |
| 114 | 19.31 | 10.4 | 0.237 | 0.2419 | 0.2 |
| 115 | 19.44 | 10.3 | 0.398 | 0.2390 | 0.5 |
| 116 | 19.63 | 10.1 | 0.355 | 0.2562 | 0.4 |
| 117 | 19.99 | 9.9 | 0.350 | 0.2455 | 0.3 |
| 118 | 20.23 | 9.7 | 0.219 | 0.2558 | 0.1 |
| 119 | 28.12 | 5.0 | 0.532 | 0.0985 | 1.0 |
| 120 | 29.07 | 4.6 | 0.718 | 0.2255 | 0.8 |
| 121 | 29.51 | 4.4 | 0.250 | 0.1652 | 0.1 |
| 122 | 29.59 | 4.4 | 0.131 | 0.1726 | 0.0 |
| 123 | 30.05 | 4.2 | 0.160 | 0.1492 | 0.1 |
| 124 | 30.14 | 4.1 | 0.216 | 0.1200 | 0.1 |
| 125 | 30.26 | 4.1 | 0.179 | 0.1411 | 0.1 |
| 126 | 30.32 | 4.1 | 0.109 | 0.1617 | 0.0 |
| 127 | 30.43 | 4.0 | 0.199 | 0.0976 | 0.1 |
| 128 | 30.55 | 4.0 | 0.179 | 0.1568 | 0.1 |
| 129 | 30.69 | 3.9 | 0.244 | 0.1016 | 0.2 |
| 130 | 30.83 | 3.9 | 0.193 | 0.1166 | 0.1 |
| 131 | 30.93 | 3.8 | 0.245 | 0.1016 | 0.2 |
| 132 | 31.07 | 3.8 | 0.256 | 0.0970 | 0.2 |
| 133 | 31.22 | 3.7 | 0.208 | 0.1221 | 0.1 |
| 134 | 31.33 | 3.7 | 0.257 | 0.1105 | 0.2 |
| 135 | 31.44 | 3.6 | 0.297 | 0.1103 | 0.2 |
| 136 | 31.59 | 3.6 | 0.336 | 0.1127 | 0.3 |
| 137 | 31.79 | 3.5 | 0.474 | 0.1131 | 0.5 |
| 138 | 32.00 | 3.4 | 0.299 | 0.1063 | 0.2 |
| 139 | 32.22 | 3.4 | 0.253 | 0.0950 | 0.2 |
| 140 | 32.36 | 3.3 | 0.359 | 0.1057 | 0.3 |
| 141 | 32.54 | 3.3 | 0.477 | 0.1080 | 0.5 |
| 142 | 33.17 | 3.1 | 0.813 | 0.1071 | 1.4 |
| 143 | 33.36 | 3.0 | 0.592 | 0.1111 | 0.6 |
| 144 | 33.57 | 2.9 | 0.491 | 0.1119 | 0.4 |
| 145 | 34.17 | 2.8 | 0.779 | 0.1742 | 0.9 |
| 146 | 34.51 | 2.7 | 0.569 | 0.1768 | 0.5 |
| 147 | 34.77 | 2.6 | 0.776 | 0.2042 | 0.7 |
| 148 | 35.11 | 2.5 | 0.736 | 0.2375 | 0.5 |
| 149 | 35.34 | 2.5 | 1.044 | 0.2279 | 1.0 |
| 150 | 35.72 | 2.4 | 1.393 | 0.2206 | 1.7 |

The heat capacity comes to 2.16 MJ/(m³ K), and the last column to 0.778 W/(m K). The mean mode moves at 0.54 km/s and has a width of 0.18 THz, against a mean spacing between branches of 36.64/150 = 0.24 THz. Weighted by the particle conductivity, the median speed is 2.87 km/s, the median lifetime 3.0 ps and the median mean free path 8.6 nm.

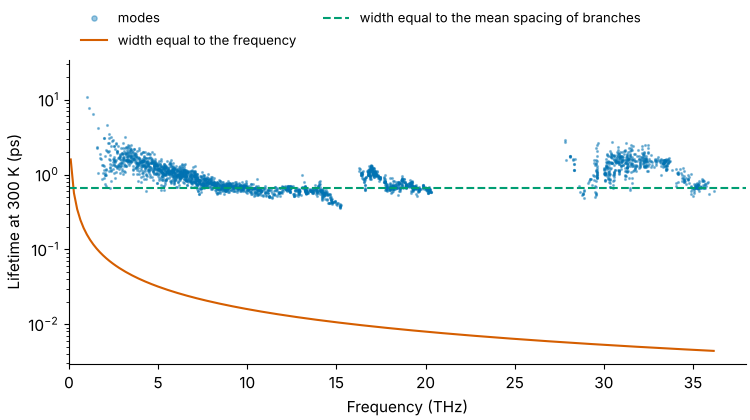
The lifetimes at 300 K of 2,500 modes of F1, picked at random from the mesh's distinct wave vectors. Modes below the dashed line overlap their neighbours, as do some above it where branches crowd. Below the solid line a mode would hardly oscillate, and none of those drawn lies there.

### The conductivity

Conductivities are in W/(m K). x, y and z are the Cartesian axes in which the conventional cell's unit vectors are a = (1.000, 0.000, 0.000), b = (0.051, 0.999, 0.000), c = (0.010, 0.070, 0.997).

| T (K) | xx | yy | zz | yz | xz | xy | Mean as particles | Mean between branches | Mean in total | Width ÷ frequency, capped at 100%, mean by heat capacity |
| --- | --- | --- | --- | --- | --- | --- | --- | --- | --- | --- |
| 50 | 10.215 | 6.286 | 8.721 | −0.169 | −0.495 | −0.214 | 8.378 | 0.030 | 8.407 | 0.3% |
| 100 | 3.478 | 2.286 | 2.908 | −0.009 | −0.199 | −0.069 | 2.688 | 0.202 | 2.891 | 0.8% |
| 150 | 2.330 | 1.634 | 2.008 | 0.001 | −0.142 | −0.038 | 1.617 | 0.374 | 1.991 | 1.2% |
| 200 | 1.908 | 1.410 | 1.696 | 0.003 | −0.121 | −0.027 | 1.174 | 0.497 | 1.671 | 1.7% |
| 300 | 1.573 | 1.251 | 1.464 | 0.006 | −0.103 | −0.021 | 0.778 | 0.652 | 1.429 | 2.4% |
| 400 | 1.438 | 1.197 | 1.377 | 0.009 | −0.095 | −0.021 | 0.593 | 0.745 | 1.337 | 3.0% |
| 500 | 1.365 | 1.173 | 1.332 | 0.011 | −0.090 | −0.023 | 0.483 | 0.807 | 1.290 | 3.6% |
| 600 | 1.319 | 1.160 | 1.304 | 0.012 | −0.087 | −0.024 | 0.409 | 0.852 | 1.261 | 4.2% |
| 750 | 1.273 | 1.148 | 1.275 | 0.014 | −0.082 | −0.026 | 0.333 | 0.899 | 1.232 | 5.1% |
| 900 | 1.243 | 1.140 | 1.255 | 0.015 | −0.079 | −0.028 | 0.281 | 0.932 | 1.213 | 6.1% |

At 300 K the principal values are 1.25, 1.40 and 1.64, and the terms between branches give 46% of the mean. From 300 to 600 K the mean goes as T to the power −0.18, where particles with a classical heat capacity would give −1. The value at 50 K hangs on few modes, and is the least sure.

With the heat capacity C, the mean conductivity gives the diffusivity κ/C, which sets how fast a change of temperature spreads, and the effusivity √(κC), which sets how much heat a surface takes up.

| T (K) | κ (W/(m K)) | C (MJ/(m³ K)) | Diffusivity (mm²/s) | Effusivity (W √s/(m² K)) |
| --- | --- | --- | --- | --- |
| 100 | 2.89 | 0.866 | 3.34 | 1580 |
| 300 | 1.43 | 2.16 | 0.663 | 1760 |
| 600 | 1.26 | 2.82 | 0.446 | 1890 |

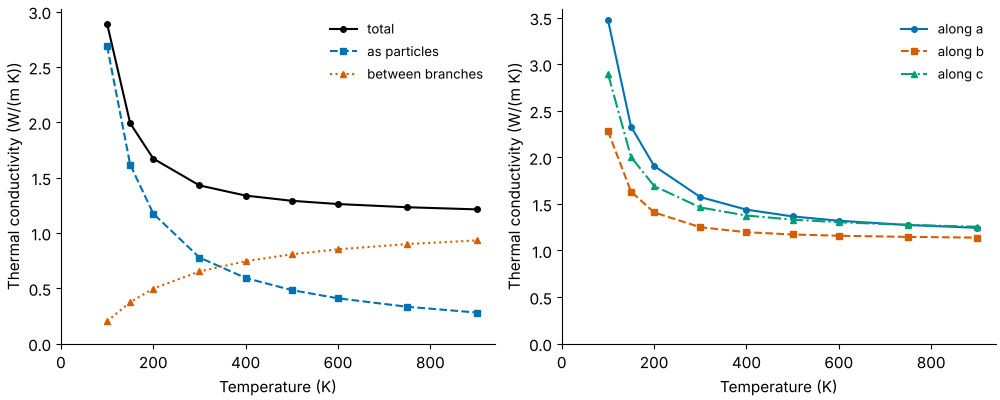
The lattice's thermal conductivity of F1, from the first run (on a mesh, with Lorentzian lines), as the mean over directions with its two parts (left), and in total along the conventional cell's axes (right).

### Which phonons carry it

| Frequency (THz) | Particle conductivity at 300 K (mW/(m K)) |
| --- | --- |
| 0.00 to 1.81 | 358.9 |
| 1.81 to 3.63 | 228.9 |
| 3.63 to 5.44 | 76.8 |
| 5.44 to 7.26 | 38.1 |
| 7.26 to 9.07 | 18.3 |
| 9.07 to 10.88 | 17.8 |
| 10.88 to 12.70 | 14.0 |
| 12.70 to 14.51 | 5.1 |
| 14.51 to 16.32 | 0.7 |
| 16.32 to 18.14 | 2.7 |
| 18.14 to 19.95 | 3.0 |
| 19.95 to 21.77 | 0.4 |
| 21.77 to 23.58 | 0.0 |
| 23.58 to 25.39 | 0.0 |
| 25.39 to 27.21 | 0.0 |
| 27.21 to 29.02 | 1.4 |
| 29.02 to 30.83 | 1.2 |
| 30.83 to 32.65 | 2.7 |
| 32.65 to 34.46 | 3.7 |
| 34.46 to 36.28 | 4.0 |

| Mean free path up to (nm) | Share of the particle conductivity |
| --- | --- |
| 0.24 | 0.9% |
| 0.48 | 5.4% |
| 0.96 | 16.0% |
| 1.9 | 28.4% |
| 3.9 | 38.8% |
| 7.7 | 47.9% |
| 15 | 62.4% |
| 31 | 81.8% |
| 62 | 94.8% |

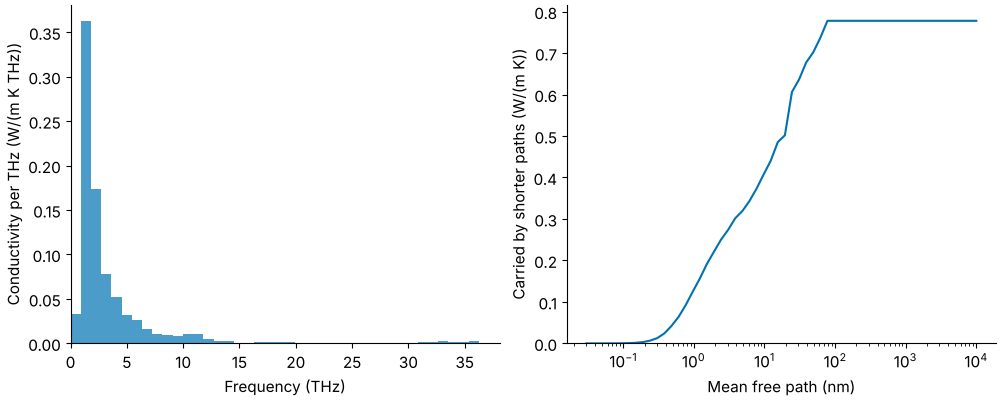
Which phonons of F1 carry the particle part of the conductivity at 300 K, by frequency (left) and accumulated over mean free path (right). Half of it comes from under 2.0 THz, and half from paths shorter than 8.6 nm.

Walls a distance L apart add a rate of about v/L to each mode. This is the mean conductivity with them, taking the terms between branches as unchanged, beside that of an isotopically pure crystal.

| T (K) | Large crystal | L = 10 nm | L = 30 nm | L = 100 nm | L = 1,000 nm | No isotopes |
| --- | --- | --- | --- | --- | --- | --- |
| 100 | 2.89 | 0.911 | 1.37 | 1.94 | 2.70 | 2.90 |
| 300 | 1.43 | 1.09 | 1.22 | 1.34 | 1.42 | 1.43 |
| 600 | 1.26 | 1.14 | 1.20 | 1.24 | 1.26 | 1.26 |

### Convergence

At 300 K, as means over directions in W/(m K):

| Run | Wave vectors | Range of the constants (Å) | As particles | Between branches | Total |
| --- | --- | --- | --- | --- | --- |
| Main | 96 | 5.18 | 0.778 | 0.652 | 1.429 |
| Coarser mesh | 36 | 5.18 | 0.568 | 0.651 | 1.219 |
| Coarser mesh and shorter range | 36 | 4.25 | 0.556 | 0.656 | 1.212 |

The bar below also uses the test against r²SCAN+rVV10 that was made for the thermal expansion, in which the potential's harmonic forces were 1.02 times DFT's, and its anharmonic ones 1.00 times.

The runs' differences give an error bar on the mean at 300 K. Where the finer mesh gives more, what a mesh misses is taken to go as its spacing. The particle part goes as the harmonic constants to the power 3.5, over the square of the cubic ones, and the coherence roughly as the root of the harmonic ones. Scaling each set to match DFT's forces gives the last two rows.

| Source | Arithmetic | Change (W/(m K)) |
| --- | --- | --- |
| Mesh, carried on to an endless one | (1.429 − 1.219)/(∛(96/36) − 1) | 0.543 |
| Range of the constants | 1.212 − 1.219 | −0.007 |
| The potential against DFT, in the particle part | 0.778 × (1.00²/1.02^3.5 − 1) | −0.052 |
| The potential against DFT, in the coherence | 0.652 × (1/√1.02 − 1) | −0.006 |

The root of the sum of their squares is 0.546 W/(m K).

A finite mesh misses the longest sound waves, and relaxation times treat collisions that keep the crystal momentum as if they resisted the flow. Both tend to make the value too low, and leaving out four-phonon scattering and defects makes it too high.

## The polymorph's values

At 300 K the mean is 1.4 ± 0.5 W/(m K). That bar is the mean's alone, and covers the mesh and the range of the third-order constants, and the potential's difference from DFT. It doesn't cover the harmonic supercell's size, four-phonon scattering, the shift of frequencies with temperature or defects, which may matter more.

At 300 K F1 conducts 1.57, 1.25 and 1.46 W/(m K) along its conventional axes a, b and c. Half of its particle part comes from mean free paths under 8.6 nm, and grains of 30 nm would bring the mean down to 1.22 W/(m K).

In F1 a coarser mesh changes the value at 300 K by −15%, so it isn't converged to better than that. No separate long-range electric term is added to the phonons, so the splitting of longitudinal from transverse optical modes is missing at Γ and rough near it. The values are for a perfect crystal, and assume that the phase survives at each temperature.


